# The orderings of Si3SnHgSe9 on framework F1

The nominal charges in Si3SnHgSe9 are Si +4, Sn +4, Hg +2 and Se -2. This lists ways in which its elements can be arranged on one framework, each relaxed, atoms and cell together. These energies come from a learned interatomic potential, not from DFT, and are for static structures at zero pressure.

Framework F1 was taken from state S1. In its cell of 56 atoms, Si and Sn share sites, which gives 1820 arrangements. With the shared sites taken as alike it has space group P-1, and 4 symmetry operations map the cell on itself. Symmetry leaves 476 distinct ones, and all were relaxed.

The mean cell, in Å and degrees: a 7.707, b 13.096, c 15.965, α 77.4, β 76.7, γ 86.9
Its other atoms, in fractional coordinates:
Hg 0.115 0.368 0.014
Hg 0.881 0.630 0.990
Hg 0.619 0.870 0.011
Hg 0.384 0.131 0.988
Se 0.362 0.947 0.216
Se 0.642 0.052 0.784
Se 0.011 0.102 0.575
Se 0.283 0.939 0.995
Se 0.990 0.900 0.422
Se 0.720 0.062 0.004
Se 0.186 0.832 0.637
Se 0.843 0.800 0.872
Se 0.810 0.170 0.363
Se 0.158 0.197 0.130
Se 0.135 0.076 0.799
Se 0.687 0.855 0.638
Se 0.644 0.202 0.171
Se 0.307 0.147 0.361
Se 0.507 0.878 0.420
Se 0.492 0.122 0.580
Se 0.870 0.926 0.199
Se 0.350 0.797 0.832
Se 0.857 0.446 0.217
Se 0.135 0.551 0.787
Se 0.518 0.601 0.574
Se 0.780 0.437 0.997
Se 0.490 0.398 0.424
Se 0.216 0.560 0.007
Se 0.689 0.330 0.637
Se 0.343 0.302 0.871
Se 0.311 0.670 0.363
Se 0.659 0.700 0.130
Se 0.630 0.573 0.800
Se 0.193 0.354 0.638
Se 0.148 0.704 0.168
Se 0.813 0.647 0.359
Se 0.006 0.378 0.420
Se 0.988 0.622 0.579
Se 0.365 0.423 0.201
Se 0.856 0.299 0.830
The shared sites:
1 0.031 0.198 0.432
2 0.664 0.383 0.147
3 0.966 0.804 0.567
4 0.331 0.614 0.856
5 0.275 0.848 0.358
6 0.726 0.151 0.641
7 0.342 0.243 0.215
8 0.656 0.757 0.785
9 0.535 0.697 0.431
10 0.168 0.885 0.146
11 0.469 0.303 0.568
12 0.836 0.116 0.854
13 0.774 0.348 0.359
14 0.227 0.650 0.641
15 0.846 0.744 0.214
16 0.159 0.258 0.785

Each line gives the elements on the shared sites in that order, the space group before relaxing if it isn't P1, the number of arrangements that symmetry makes the same as this one, the relaxed volume in Å³/atom, and the energy in meV per atom above the lowest state of Si3SnHgSe9 that the search found. These are the 100 lowest of the 476, in no order.

Si Si Sn Si Si Si Sn Si Si Sn Si Si Si Si Si Sn, ×4, 27.28, +10.6
Si Si Sn Si Si Si Sn Si Si Si Sn Si Si Si Sn Si, ×2, 27.27, +9.9
Si Si Si Si Sn Si Sn Si Sn Si Si Si Si Si Sn Si, ×4, 27.15, +7.8
Si Si Si Si Sn Si Sn Si Si Sn Si Si Si Si Si Sn, ×4, 27.20, +10.2
Si Si Si Si Sn Si Sn Sn Sn Si Si Si Si Si Si Si, ×4, 27.18, +8.5
Sn Si Si Si Sn Si Sn Si Si Si Si Si Si Si Si Sn, ×4, 27.11, +9.0
Si Sn Si Si Sn Si Sn Si Si Si Si Si Si Si Si Sn, ×4, 27.18, +9.0
Si Si Si Si Sn Si Sn Si Si Si Si Si Sn Si Si Sn, ×4, 27.14, +8.5
Si Si Si Si Sn Si Sn Si Si Si Sn Si Si Sn Si Si, ×4, 27.17, +10.7
Si Sn Sn Si Si Si Sn Si Si Si Si Si Si Si Si Sn, ×4, 27.27, +10.3
Si Si Sn Si Si Si Sn Si Si Si Si Si Sn Si Si Sn, ×4, 27.23, +9.8
Si Si Si Si Si Si Sn Si Sn Si Si Si Sn Si Sn Si, ×4, 27.14, +8.7
Si Si Si Si Si Si Sn Si Si Sn Si Si Sn Si Si Sn, ×4, 27.23, +10.2
Si Sn Si Si Si Si Sn Si Si Sn Si Si Si Si Si Sn, ×4, 27.30, +10.8
Sn Si Si Si Si Si Sn Si Si Si Si Si Sn Si Si Sn, ×4, 27.20, +8.9
Si Si Si Si Si Si Sn Sn Sn Si Si Si Sn Si Si Si, ×4, 27.13, +7.9
Si Sn Si Si Si Si Sn Sn Sn Si Si Si Si Si Si Si, ×4, 27.26, +10.6
Si Si Si Si Si Si Sn Sn Sn Sn Si Si Si Si Si Si, ×4, 27.25, +10.7
Si Si Si Si Si Si Sn Sn Si Si Si Si Si Si Sn Sn, P-1, ×1, 27.07, 0.0
Si Sn Si Si Si Si Sn Si Si Si Si Si Sn Si Si Sn, ×4, 27.25, +10.5
Si Si Sn Si Sn Si Sn Si Si Si Si Si Si Si Si Sn, ×4, 27.21, +9.9
Si Si Si Si Si Si Sn Si Sn Si Sn Si Si Si Si Sn, ×4, 27.21, +10.5
Si Sn Si Sn Si Si Sn Sn Si Si Si Si Si Si Si Si, P-1, ×2, 27.25, +11.1
Si Si Si Sn Si Si Sn Si Si Sn Si Si Si Si Si Sn, P-1, ×2, 27.30, +11.0
Si Sn Si Si Si Sn Sn Si Si Si Si Si Si Si Si Sn, ×4, 27.25, +10.0
Si Si Si Si Si Sn Sn Si Si Si Si Si Sn Si Si Sn, P-1, ×2, 27.19, +7.6
Si Sn Si Si Si Si Sn Si Si Si Sn Si Si Si Si Sn, ×4, 27.24, +10.3
Si Si Si Si Si Si Sn Si Si Si Sn Si Sn Si Si Sn, ×4, 27.21, +11.0
Si Si Sn Si Sn Si Sn Si Si Si Si Si Si Sn Si Si, ×4, 27.25, +11.1
Si Sn Si Si Si Si Sn Si Si Sn Si Si Si Si Sn Si, ×2, 27.28, +10.6
Si Si Si Si Si Si Sn Si Sn Si Si Si Sn Si Si Sn, ×4, 27.20, +9.4
Si Sn Si Si Si Si Sn Si Sn Si Si Si Si Si Si Sn, ×4, 27.29, +10.6
Si Si Si Si Si Si Sn Si Sn Sn Si Si Si Si Si Sn, ×4, 27.26, +11.1
Si Si Sn Si Sn Si Sn Si Si Si Si Si Si Si Sn Si, ×4, 27.21, +8.7
Si Si Si Si Sn Si Si Si Si Si Si Si Si Sn Sn Sn, ×4, 27.13, +7.0
Si Si Si Si Sn Si Si Sn Si Si Si Si Si Sn Si Sn, ×4, 27.14, +7.2
Si Sn Si Sn Si Si Sn Si Si Si Si Si Si Si Si Sn, ×4, 27.29, +10.8
Si Si Si Sn Si Si Sn Si Si Si Si Si Sn Si Si Sn, ×4, 27.24, +10.7
Sn Si Si Si Si Si Sn Si Si Si Sn Si Si Si Si Sn, P-1, ×2, 27.23, +10.1
Si Si Si Si Si Si Si Sn Si Sn Si Si Si Sn Si Sn, ×4, 27.21, +9.1
Si Si Si Si Sn Si Sn Si Si Sn Si Si Si Si Sn Si, ×4, 27.19, +8.9
Si Si Sn Si Si Si Sn Si Si Si Si Si Sn Sn Si Si, ×4, 27.21, +10.9
Si Si Si Si Sn Si Sn Si Si Si Sn Si Si Si Si Sn, ×4, 27.13, +9.4
Si Si Sn Si Si Si Sn Si Sn Si Si Si Si Si Si Sn, P-1, ×2, 27.27, +9.3
Si Si Si Si Si Si Si Si Si Sn Si Si Si Sn Sn Sn, ×4, 27.22, +11.1
Si Si Sn Si Si Si Sn Si Si Si Sn Si Si Si Si Sn, ×4, 27.24, +10.9
Si Si Si Si Sn Si Sn Si Sn Si Si Si Si Si Si Sn, ×4, 27.15, +7.3
Si Si Si Si Sn Si Sn Si Si Si Si Si Sn Sn Si Si, ×4, 27.16, +9.5
Si Si Sn Si Si Si Sn Si Si Sn Si Si Si Si Sn Si, ×4, 27.24, +10.0
Si Sn Sn Si Si Si Sn Si Si Si Si Si Si Si Sn Si, ×4, 27.25, +10.1
Si Si Sn Si Si Si Sn Si Si Si Si Si Sn Si Sn Si, ×4, 27.17, +7.7
Si Si Si Si Si Si Si Si Si Si Si Si Sn Sn Sn Sn, P-1, ×2, 27.14, +10.4
Si Sn Si Si Sn Si Sn Si Si Si Si Si Si Si Sn Si, ×4, 27.17, +8.0
Si Si Si Si Sn Si Sn Si Si Si Si Si Sn Si Sn Si, ×2, 27.10, +5.6
Si Sn Si Si Sn Si Sn Sn Si Si Si Si Si Si Si Si, ×4, 27.19, +10.9
Si Sn Si Si Si Si Si Sn Si Si Si Si Si Sn Si Sn, ×4, 27.21, +9.0
Si Si Si Si Si Si Si Sn Si Si Si Si Sn Sn Si Sn, ×4, 27.13, +8.7
Si Si Sn Si Si Si Sn Sn Si Si Si Si Sn Si Si Si, ×4, 27.17, +9.8
Si Sn Si Si Si Si Sn Si Si Si Si Si Si Sn Si Sn, ×4, 27.18, +9.1
Si Si Si Si Si Si Sn Si Si Si Si Si Sn Sn Si Sn, ×4, 27.11, +8.2
Si Si Si Si Si Si Sn Si Si Sn Si Si Si Si Sn Sn, ×4, 27.14, +5.2
Si Si Si Si Si Si Sn Sn Si Sn Si Si Si Si Si Sn, ×4, 27.18, +5.5
Si Si Sn Si Si Si Si Sn Sn Si Si Si Si Si Si Sn, ×4, 27.27, +10.2
Si Sn Si Si Si Si Sn Sn Si Si Si Si Si Si Si Sn, ×4, 27.16, +5.3
Si Si Si Si Si Si Sn Sn Si Si Si Si Sn Si Si Sn, ×4, 27.12, +5.1
Si Si Si Si Sn Si Si Sn Sn Si Si Si Si Si Si Sn, ×4, 27.21, +9.5
Si Si Si Si Sn Si Si Si Si Si Si Si Sn Sn Sn Si, ×4, 27.18, +10.8
Si Sn Si Si Si Si Sn Si Si Si Si Si Si Si Sn Sn, ×4, 27.16, +5.0
Si Si Si Si Sn Si Si Si Sn Si Si Si Si Si Sn Sn, ×4, 27.17, +8.4
Si Si Si Si Si Si Sn Si Si Si Si Si Sn Si Sn Sn, ×4, 27.10, +4.3
Si Si Si Si Si Si Sn Si Si Sn Si Si Si Sn Si Sn, ×4, 27.17, +9.6
Si Si Sn Si Si Si Si Si Sn Si Si Si Si Si Sn Sn, ×4, 27.26, +10.1
Si Si Si Si Sn Si Sn Si Si Si Si Si Si Sn Si Sn, P-1, ×2, 27.08, +5.8
Si Si Si Si Sn Si Sn Si Sn Si Si Si Sn Si Si Si, ×4, 27.19, +10.2
Si Sn Si Sn Si Si Si Si Si Si Si Si Si Si Sn Sn, P-1, ×2, 27.27, +11.0
Si Si Sn Si Si Si Sn Sn Si Si Si Si Si Si Si Sn, ×4, 27.15, +6.4
Si Si Si Si Sn Si Sn Sn Si Si Si Si Si Si Si Sn, ×4, 27.10, +5.6
Si Si Si Si Si Si Si Sn Sn Si Si Si Sn Si Si Sn, ×4, 27.20, +10.8
Si Sn Si Si Si Si Si Sn Sn Si Si Si Si Si Si Sn, ×4, 27.31, +11.1
Si Si Si Sn Si Si Si Si Si Sn Si Si Si Si Sn Sn, ×4, 27.29, +10.9
Si Si Si Si Sn Si Sn Si Si Si Si Si Si Si Sn Sn, ×4, 27.06, +2.9
Si Si Si Sn Si Si Si Sn Si Sn Si Si Si Si Si Sn, ×4, 27.31, +11.1
Si Sn Si Si Si Si Sn Si Si Si Si Sn Si Si Si Sn, P-1, ×2, 27.31, +10.1
Si Si Sn Si Si Si Sn Si Si Si Si Si Si Si Sn Sn, ×4, 27.15, +4.9
Si Si Si Si Si Si Si Sn Sn Si Sn Si Si Si Si Sn, ×4, 27.22, +11.0
Si Si Sn Si Sn Si Si Si Si Si Si Si Si Si Sn Sn, ×4, 27.20, +9.2
Si Si Sn Si Sn Si Si Si Si Si Si Si Si Sn Si Sn, ×4, 27.24, +11.0
Si Sn Si Si Si Si Si Si Si Sn Si Si Si Si Sn Sn, ×4, 27.30, +11.1
Si Sn Si Si Si Si Sn Sn Si Si Si Si Si Sn Si Si, ×4, 27.18, +9.3
Si Si Si Si Si Si Sn Sn Si Si Si Si Sn Sn Si Si, P-1, ×2, 27.09, +6.6
Si Si Si Si Si Si Sn Sn Si Si Sn Si Si Si Si Sn, ×4, 27.11, +5.8
Si Si Si Si Si Si Sn Si Si Si Sn Si Si Si Sn Sn, ×4, 27.13, +5.9
Si Sn Sn Si Si Si Si Si Si Si Si Si Si Si Sn Sn, ×4, 27.26, +10.3
Si Si Sn Si Si Si Si Si Si Si Si Si Sn Si Sn Sn, ×4, 27.18, +10.1
Si Sn Si Si Sn Si Si Si Si Si Si Si Si Si Sn Sn, ×4, 27.20, +9.0
Si Si Si Si Sn Si Si Si Si Si Si Si Sn Si Sn Sn, ×4, 27.14, +8.9
Si Si Si Si Sn Si Si Si Si Sn Si Si Si Si Sn Sn, ×4, 27.20, +9.9
Si Si Sn Si Si Si Si Si Si Sn Si Si Si Si Sn Sn, ×4, 27.25, +10.1
Si Si Si Si Si Si Sn Sn Si Sn Si Si Si Sn Si Si, ×4, 27.20, +9.2
Sn Si Sn Si Si Si Si Si Si Si Si Si Si Si Sn Sn, P-1, ×2, 27.21, +9.2

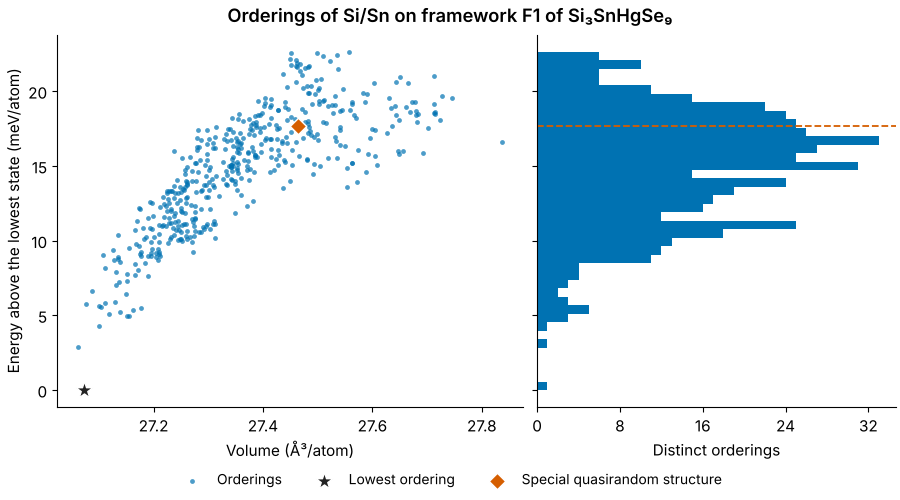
The 476 distinct orderings of Si/Sn in the 56-atom cell of framework F1 lie from 0.0 to +22.6 meV/atom once relaxed. The special quasirandom structure lies at +17.7. The mean over all arrangements is +14.8.
